# Permittivity and Born charges: MoXeO3, polymorph S227

The nominal charges in MoXeO3 are Mo +4, Xe +2 and O -2.

## The electrons' response

A steady field polarises the electrons while the nuclei stay where they are. Density-functional perturbation theory gives that response, local fields included, here in r²SCAN in our DFT code, starting from a mesh of 4×3×2 k-points. The cell is the one that was relaxed for the vibrations, in r²SCAN+rVV10, and the axes are its Cartesian ones. The gap in this run is 1.50 eV.

It printed the following, with the sites numbered from 0 in the order O1, O2, O3, O4, O5, O6, O7, O8, O9, O10, O11, O12, O13, O14, O15, O16, O17, O18, O19, O20, O21, O22, O23, O24, Mo1, Mo2, Mo3, Mo4, Mo5, Mo6, Mo7, Mo8, Xe1, Xe2, Xe3, Xe4, Xe5, Xe6, Xe7, Xe8.

```
  ε∞ (high-frequency dielectric tensor):
        2.958727     0.000000    -0.139055
        0.000000     3.819599    -0.000000
       -0.139055    -0.000000     3.421684
  Born effective charges Z* (e; rows j = field, columns β = displacement):
    site 0:
        -0.86914    0.76070   -0.20732
         1.86673   -5.92130    1.21252
        -0.32121    0.79768   -1.17334
    site 1:
        -0.88529   -0.77914   -0.11690
        -1.88254   -5.99441   -1.20039
        -0.25110   -0.76217   -1.14607
    site 2:
        -1.99580   -0.04334    0.12091
        -0.04652   -0.81767   -0.05027
         0.24568    0.03941   -0.56870
    site 3:
        -1.99580   -0.04334    0.12091
        -0.04652   -0.81767   -0.05027
         0.24568    0.03941   -0.56870
    site 4:
        -0.56066   -0.02702    0.63330
         0.00617   -0.98139    0.11301
         0.49843    0.20468   -4.06581
    site 5:
        -0.56066   -0.02702    0.63330
         0.00617   -0.98139    0.11301
         0.49843    0.20468   -4.06581
    site 6:
        -0.86914    0.76070   -0.20732
         1.86673   -5.92130    1.21252
        -0.32121    0.79768   -1.17334
    site 7:
        -0.88529   -0.77914   -0.11690
        -1.88254   -5.99441   -1.20039
        -0.25110   -0.76217   -1.14607
    site 8:
        -0.65934    0.01337    0.81886
        -0.02095   -1.20867    0.05764
         0.76416    0.15403   -4.37567
    site 9:
        -0.65934    0.01337    0.81886
        -0.02095   -1.20867    0.05764
         0.76416    0.15403   -4.37567
    site 10:
        -2.71289   -0.05234    0.03197
        -0.11289   -0.66873   -0.01294
         0.28471    0.07767   -0.86648
    site 11:
        -2.71289   -0.05234    0.03197
        -0.11289   -0.66873   -0.01294
         0.28471    0.07767   -0.86648
    site 12:
        -0.88529    0.77914   -0.11690
         1.88254   -5.99441    1.20039
        -0.25110    0.76217   -1.14607
    site 13:
        -0.86914   -0.76070   -0.20732
        -1.86673   -5.92130   -1.21252
        -0.32121   -0.79768   -1.17334
    site 14:
        -1.99580    0.04334    0.12091
         0.04652   -0.81767    0.05027
         0.24568   -0.03941   -0.56870
    site 15:
        -1.99580    0.04334    0.12091
         0.04652   -0.81767    0.05027
         0.24568   -0.03941   -0.56870
    site 16:
        -0.56066    0.02702    0.63330
        -0.00617   -0.98139   -0.11301
         0.49843   -0.20468   -4.06581
    site 17:
        -0.56066    0.02702    0.63330
        -0.00617   -0.98139   -0.11301
         0.49843   -0.20468   -4.06581
    site 18:
        -0.88529    0.77914   -0.11690
         1.88254   -5.99441    1.20039
        -0.25110    0.76217   -1.14607
    site 19:
        -0.86914   -0.76070   -0.20732
        -1.86673   -5.92130   -1.21252
        -0.32121   -0.79768   -1.17334
    site 20:
        -0.65934   -0.01337    0.81886
         0.02095   -1.20867   -0.05764
         0.76416   -0.15403   -4.37567
    site 21:
        -0.65934   -0.01337    0.81886
         0.02095   -1.20867   -0.05764
         0.76416   -0.15403   -4.37567
    site 22:
        -2.71289    0.05234    0.03197
         0.11289   -0.66873    0.01294
         0.28471   -0.07767   -0.86648
    site 23:
        -2.71289    0.05234    0.03197
         0.11289   -0.66873    0.01294
         0.28471   -0.07767   -0.86648
    site 24:
         3.53399    0.09279   -0.61196
        -0.01804    6.93837    0.63665
        -0.43824   -0.55216    6.04873
    site 25:
         3.53399    0.09279   -0.61196
        -0.01804    6.93837    0.63665
        -0.43824   -0.55216    6.04873
    site 26:
         4.12954    0.07634   -0.69552
        -0.02559    8.61622    0.78995
        -0.81852   -0.44123    6.12099
    site 27:
         4.12954    0.07634   -0.69552
        -0.02559    8.61622    0.78995
        -0.81852   -0.44123    6.12099
    site 28:
         3.53399   -0.09279   -0.61196
         0.01804    6.93837   -0.63665
        -0.43824    0.55216    6.04873
    site 29:
         3.53399   -0.09279   -0.61196
         0.01804    6.93837   -0.63665
        -0.43824    0.55216    6.04873
    site 30:
         4.12954   -0.07634   -0.69552
         0.02559    8.61622   -0.78995
        -0.81852    0.44123    6.12099
    site 31:
         4.12954   -0.07634   -0.69552
         0.02559    8.61622   -0.78995
        -0.81852    0.44123    6.12099
    site 32:
         0.01952    0.00333   -0.00253
         0.00242   -0.02021   -0.00119
        -0.00083   -0.00018    0.01833
    site 33:
         0.01952    0.00333   -0.00253
         0.00242   -0.02021   -0.00119
        -0.00083   -0.00018    0.01833
    site 34:
         0.00006    0.01074    0.02920
        -0.00194    0.05779    0.00321
         0.03691    0.00291    0.00803
    site 35:
         0.00006    0.01074    0.02920
        -0.00194    0.05779    0.00321
         0.03691    0.00291    0.00803
    site 36:
         0.01952   -0.00333   -0.00253
        -0.00242   -0.02021    0.00119
        -0.00083    0.00018    0.01833
    site 37:
         0.01952   -0.00333   -0.00253
        -0.00242   -0.02021    0.00119
        -0.00083    0.00018    0.01833
    site 38:
         0.00006   -0.01074    0.02920
         0.00194    0.05779   -0.00321
         0.03691   -0.00291    0.00803
    site 39:
         0.00006   -0.01074    0.02920
         0.00194    0.05779   -0.00321
         0.03691   -0.00291    0.00803
  Z* charge neutrality: 4.909e-2 e pre-enforcement
  solved inside a basis spanned on kpoints, on 6×4×2 k-points, taken by the longest dipole's decay: ε∞ is read to err by 1.8e-2, Z* by 8.8e-2 e
```

From the change between its meshes, our DFT code puts the error of ε∞ at 0.018 and that of the charges at 0.088 e.

The principal values of the electronic permittivity ε∞ are 2.920, 3.460 and 3.820, with a mean of 3.400. Their square roots, 1.709, 1.860 and 1.954, are the refractive indices well below the gap and above the vibrations.

## Born charges

A Born charge Z*(αβ) is the dipole along α that appears for each Å that the atom moves along β, which is also the force along β in a field along α. The charges have to sum to zero over the cell. Our DFT code's raw ones missed that by 0.049 e, which it took off itself. The printed tensors come to the following in e, for one atom of each site:

| Site | Atoms | Mean | Principal values of the symmetric part |
| --- | --- | --- | --- |
| O1 | 4 | -2.655 | -6.45 -0.97 -0.55 |
| O2 | 4 | -2.675 | -6.51 -0.97 -0.55 |
| O3 | 4 | -1.127 | -2.02 -0.82 -0.55 |
| O5 | 4 | -1.869 | -4.16 -0.97 -0.47 |
| O9 | 4 | -2.081 | -4.54 -1.21 -0.50 |
| O11 | 4 | -1.416 | -2.73 -0.86 -0.66 |
| Mo1 | 4 | 5.507 | 3.43 6.15 6.94 |
| Mo3 | 4 | 6.289 | 3.87 6.37 8.63 |
| Xe1 | 4 | 0.006 | -0.02 0.02 0.02 |
| Xe3 | 4 | 0.022 | -0.03 0.04 0.06 |

The mean Born charges are -1.97 on O (nominally -2), +5.90 on Mo (nominally +4) and +0.01 on Xe (nominally +2). A Born charge differs from the ion's own charge because electrons shift along the bonds as their lengths change. The nominal charges are only those assumed for the formula, and needn't be the ions' own.

## The lattice's part

In a slow field the ions move too, along the modes that were calculated for the vibrations at Γ. A mode with the mass-weighted eigenvector e has the dipole p(α) = Σ Z*(αβ) e(β)/√m, summed over the atoms, and adds 4π(e²/4πε₀) p(α) p(β)/(V ω²) to the permittivity, where e²/4πε₀ = 14.400 eV Å.

For the mode that adds most, at 140 cm⁻¹ (Au), |p|² is 1.22569 e²/amu, ω² is 0.07197 eV/Å²/amu and V is 879.25 Å³. So it adds 4π × 14.400 × 1.22569/(879.25 × 0.07197) = 3.505 to the trace, or 1.168 to the mean. All the real modes that carry a dipole follow.

| cm⁻¹ | Symmetry | Dipole p (e/√amu) | Δε xx | yy | zz | yz | xz | xy | Mean |
| --- | --- | --- | --- | --- | --- | --- | --- | --- | --- |
| 14.6 | Bu | -0.0012 0.0000 0.0025 | 0.000 | 0.000 | 0.002 | 0.000 | -0.001 | 0.000 | 0.001 |
| 16.9 | Au | 0.0000 -0.0108 0.0000 | 0.000 | 0.023 | 0.000 | 0.000 | 0.000 | 0.000 | 0.008 |
| 19.4 | Bu | 0.0025 0.0000 -0.0019 | 0.001 | 0.000 | 0.001 | 0.000 | -0.001 | 0.000 | 0.000 |
| 23.0 | Bu | 0.0073 0.0000 0.0009 | 0.006 | 0.000 | 0.000 | 0.000 | 0.001 | 0.000 | 0.002 |
| 25.4 | Au | 0.0000 0.0236 0.0000 | 0.000 | 0.048 | 0.000 | 0.000 | 0.000 | 0.000 | 0.016 |
| 33.9 | Bu | -0.0038 0.0000 -0.0046 | 0.001 | 0.000 | 0.001 | 0.000 | 0.001 | 0.000 | 0.001 |
| 39.2 | Au | 0.0000 -0.0068 0.0000 | 0.000 | 0.002 | 0.000 | 0.000 | 0.000 | 0.000 | 0.001 |
| 45.3 | Au | 0.0000 -0.0437 0.0000 | 0.000 | 0.052 | 0.000 | 0.000 | 0.000 | 0.000 | 0.017 |
| 46.5 | Bu | -0.0013 0.0000 0.0053 | 0.000 | 0.000 | 0.001 | 0.000 | 0.000 | 0.000 | 0.000 |
| 53.7 | Bu | -0.0077 0.0000 0.0003 | 0.001 | 0.000 | 0.000 | 0.000 | 0.000 | 0.000 | 0.000 |
| 53.9 | Au | 0.0000 0.0432 0.0000 | 0.000 | 0.036 | 0.000 | 0.000 | 0.000 | 0.000 | 0.012 |
| 55.7 | Bu | -0.0057 0.0000 0.0197 | 0.001 | 0.000 | 0.007 | 0.000 | -0.002 | 0.000 | 0.003 |
| 69.7 | Au | 0.0000 0.0043 0.0000 | 0.000 | 0.000 | 0.000 | 0.000 | 0.000 | 0.000 | 0.000 |
| 71.3 | Au | 0.0000 -0.0021 0.0000 | 0.000 | 0.000 | 0.000 | 0.000 | 0.000 | 0.000 | 0.000 |
| 99.4 | Bu | -0.0280 0.0000 -0.0371 | 0.004 | 0.000 | 0.008 | 0.000 | 0.006 | 0.000 | 0.004 |
| 118.0 | Au | 0.0000 0.1070 0.0000 | 0.000 | 0.046 | 0.000 | 0.000 | 0.000 | 0.000 | 0.015 |
| 126.9 | Bu | 0.0289 0.0000 -0.0661 | 0.003 | 0.000 | 0.015 | 0.000 | -0.007 | 0.000 | 0.006 |
| 129.1 | Bu | -0.0503 0.0000 0.0129 | 0.008 | 0.000 | 0.001 | 0.000 | -0.002 | 0.000 | 0.003 |
| 133.2 | Au | 0.0000 -0.1484 0.0000 | 0.000 | 0.070 | 0.000 | 0.000 | 0.000 | 0.000 | 0.023 |
| 139.9 | Au | 0.0000 1.1071 0.0000 | 0.000 | 3.505 | 0.000 | 0.000 | 0.000 | 0.000 | 1.168 |
| 184.0 | Au | 0.0000 0.1823 0.0000 | 0.000 | 0.055 | 0.000 | 0.000 | 0.000 | 0.000 | 0.018 |
| 186.9 | Bu | -0.2020 0.0000 0.0204 | 0.065 | 0.000 | 0.001 | 0.000 | -0.007 | 0.000 | 0.022 |
| 203.8 | Au | 0.0000 0.5669 0.0000 | 0.000 | 0.433 | 0.000 | 0.000 | 0.000 | 0.000 | 0.144 |
| 206.6 | Bu | -0.0131 0.0000 0.0932 | 0.000 | 0.000 | 0.011 | 0.000 | -0.002 | 0.000 | 0.004 |
| 218.0 | Au | 0.0000 -0.2543 0.0000 | 0.000 | 0.076 | 0.000 | 0.000 | 0.000 | 0.000 | 0.025 |
| 226.1 | Bu | 0.1170 0.0000 -0.1857 | 0.015 | 0.000 | 0.038 | 0.000 | -0.024 | 0.000 | 0.018 |
| 242.7 | Au | 0.0000 -0.4193 0.0000 | 0.000 | 0.167 | 0.000 | 0.000 | 0.000 | 0.000 | 0.056 |
| 251.4 | Au | 0.0000 -0.6569 0.0000 | 0.000 | 0.382 | 0.000 | 0.000 | 0.000 | 0.000 | 0.127 |
| 260.3 | Bu | 0.0691 0.0000 0.4693 | 0.004 | 0.000 | 0.182 | 0.000 | 0.027 | 0.000 | 0.062 |
| 275.7 | Bu | 0.2175 0.0000 -0.5436 | 0.035 | 0.000 | 0.218 | 0.000 | -0.087 | 0.000 | 0.084 |
| 280.4 | Au | 0.0000 0.5755 0.0000 | 0.000 | 0.236 | 0.000 | 0.000 | 0.000 | 0.000 | 0.079 |
| 292.9 | Au | 0.0000 -0.3265 0.0000 | 0.000 | 0.070 | 0.000 | 0.000 | 0.000 | 0.000 | 0.023 |
| 300.8 | Au | 0.0000 -1.9111 0.0000 | 0.000 | 2.258 | 0.000 | 0.000 | 0.000 | 0.000 | 0.753 |
| 317.3 | Au | 0.0000 0.3558 0.0000 | 0.000 | 0.070 | 0.000 | 0.000 | 0.000 | 0.000 | 0.023 |
| 318.4 | Bu | -0.0397 0.0000 0.0943 | 0.001 | 0.000 | 0.005 | 0.000 | -0.002 | 0.000 | 0.002 |
| 345.4 | Bu | 0.1263 0.0000 -0.8609 | 0.007 | 0.000 | 0.348 | 0.000 | -0.051 | 0.000 | 0.118 |
| 349.9 | Bu | -0.0480 0.0000 0.2387 | 0.001 | 0.000 | 0.026 | 0.000 | -0.005 | 0.000 | 0.009 |
| 352.5 | Au | 0.0000 0.3549 0.0000 | 0.000 | 0.057 | 0.000 | 0.000 | 0.000 | 0.000 | 0.019 |
| 370.2 | Bu | 0.2601 0.0000 0.2748 | 0.028 | 0.000 | 0.031 | 0.000 | 0.029 | 0.000 | 0.019 |
| 376.7 | Bu | -0.3527 0.0000 -0.1679 | 0.049 | 0.000 | 0.011 | 0.000 | 0.023 | 0.000 | 0.020 |
| 388.5 | Au | 0.0000 -0.2439 0.0000 | 0.000 | 0.022 | 0.000 | 0.000 | 0.000 | 0.000 | 0.007 |
| 403.5 | Bu | 0.1027 0.0000 -0.7089 | 0.004 | 0.000 | 0.173 | 0.000 | -0.025 | 0.000 | 0.059 |
| 406.4 | Au | 0.0000 -0.4878 0.0000 | 0.000 | 0.081 | 0.000 | 0.000 | 0.000 | 0.000 | 0.027 |
| 420.8 | Bu | 0.0901 0.0000 -0.0036 | 0.003 | 0.000 | 0.000 | 0.000 | 0.000 | 0.000 | 0.001 |
| 427.5 | Au | 0.0000 1.3748 0.0000 | 0.000 | 0.579 | 0.000 | 0.000 | 0.000 | 0.000 | 0.193 |
| 657.4 | Bu | 0.0518 0.0000 -0.2661 | 0.000 | 0.000 | 0.009 | 0.000 | -0.002 | 0.000 | 0.003 |
| 666.8 | Au | 0.0000 -4.1729 0.0000 | 0.000 | 2.192 | 0.000 | 0.000 | 0.000 | 0.000 | 0.731 |
| 777.1 | Bu | 0.6022 0.0000 -2.6102 | 0.034 | 0.000 | 0.631 | 0.000 | -0.146 | 0.000 | 0.222 |
| 794.8 | Au | 0.0000 0.0675 0.0000 | 0.000 | 0.000 | 0.000 | 0.000 | 0.000 | 0.000 | 0.000 |
| 856.6 | Bu | 0.3072 0.0000 -2.1666 | 0.007 | 0.000 | 0.358 | 0.000 | -0.051 | 0.000 | 0.122 |
| 892.2 | Au | 0.0000 0.0667 0.0000 | 0.000 | 0.000 | 0.000 | 0.000 | 0.000 | 0.000 | 0.000 |
| 939.1 | Bu | 1.6244 0.0000 0.0290 | 0.167 | 0.000 | 0.000 | 0.000 | 0.003 | 0.000 | 0.056 |
| 953.7 | Au | 0.0000 0.1553 0.0000 | 0.000 | 0.001 | 0.000 | 0.000 | 0.000 | 0.000 | 0.000 |
| 972.7 | Bu | -1.2999 0.0000 -0.2310 | 0.100 | 0.000 | 0.003 | 0.000 | 0.018 | 0.000 | 0.034 |
| 1026.4 | Au | 0.0000 -0.0731 0.0000 | 0.000 | 0.000 | 0.000 | 0.000 | 0.000 | 0.000 | 0.000 |
| 1031.7 | Bu | 0.3605 0.0000 -0.0377 | 0.007 | 0.000 | 0.000 | 0.000 | -0.001 | 0.000 | 0.002 |
| 1037.6 | Au | 0.0000 0.0342 0.0000 | 0.000 | 0.000 | 0.000 | 0.000 | 0.000 | 0.000 | 0.000 |

With ε∞, the static permittivity is:

```
 3.511   0.000  -0.445
 0.000  14.281   0.000
-0.445   0.000   5.500
```

Its principal values are 3.42, 5.60 and 14.28, with a mean of 7.76, of which the lattice gives 56%. It is the value at fixed cell shape, harmonic and at 0 K.

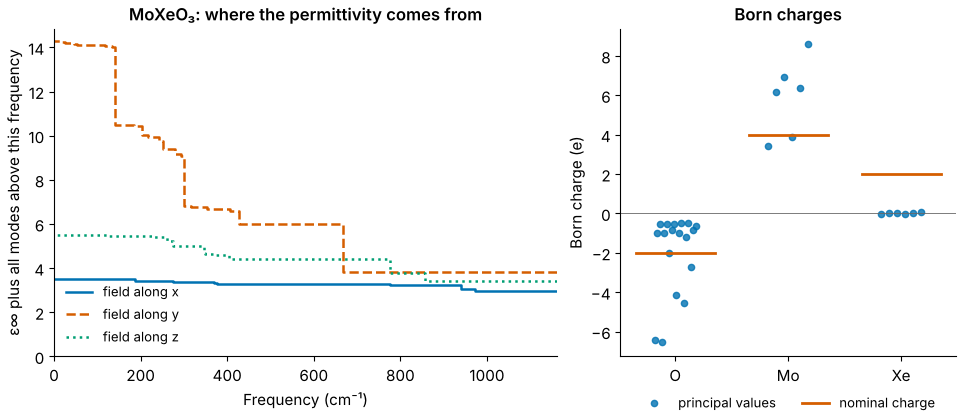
Left: the diagonal entries of the permittivity of polymorph S227 of MoXeO3, as ε∞ plus what each real polar mode adds, summed from the highest mode down, so that they reach the static values at zero frequency. Right: the three principal values of the Born charge of each site, by element.

## Longitudinal modes

A long longitudinal wave of polarisation carries its own field, which stiffens it. For a wave along the unit vector q, the dynamical matrix gains 4π(e²/4πε₀) (q·p)(q·p)′/(V q·ε∞·q) between any two polar modes. The table has the polar modes' frequencies in cm⁻¹, in order, without that field and for waves along each axis. A row needn't be one mode throughout, since the field mixes them.

| No field | q along x | q along y | q along z |
| --- | --- | --- | --- |
| 14.6 | 14.6 | 14.6 | 14.6 |
| 16.9 | 16.9 | 16.9 | 16.9 |
| 19.4 | 19.4 | 19.4 | 19.4 |
| 23.0 | 23.0 | 23.0 | 23.0 |
| 25.4 | 25.4 | 25.4 | 25.4 |
| 33.9 | 33.9 | 33.9 | 33.9 |
| 39.2 | 39.2 | 39.2 | 39.2 |
| 45.3 | 45.3 | 45.4 | 45.3 |
| 46.5 | 46.5 | 46.5 | 46.5 |
| 53.7 | 53.7 | 53.7 | 53.7 |
| 53.9 | 53.9 | 54.0 | 53.9 |
| 55.7 | 55.7 | 55.7 | 55.7 |
| 69.7 | 69.7 | 69.7 | 69.7 |
| 71.3 | 71.3 | 71.3 | 71.3 |
| 99.4 | 99.5 | 99.4 | 99.5 |
| 118.0 | 118.0 | 118.1 | 118.0 |
| 126.9 | 127.0 | 126.9 | 127.1 |
| 129.1 | 129.3 | 129.1 | 129.1 |
| 133.2 | 133.2 | 133.3 | 133.2 |
| 139.9 | 139.9 | 157.9 | 139.9 |
| 184.0 | 184.0 | 184.4 | 184.0 |
| 186.9 | 188.7 | 186.9 | 187.0 |
| 203.8 | 203.8 | 206.6 | 203.8 |
| 206.6 | 206.6 | 207.5 | 206.8 |
| 218.0 | 218.0 | 218.8 | 218.0 |
| 226.1 | 226.6 | 226.1 | 226.7 |
| 242.7 | 242.7 | 243.8 | 242.7 |
| 251.4 | 251.4 | 255.0 | 251.4 |
| 260.3 | 260.4 | 260.3 | 263.2 |
| 275.7 | 277.1 | 275.7 | 280.4 |
| 280.4 | 280.4 | 281.8 | 281.7 |
| 292.9 | 292.9 | 293.1 | 292.9 |
| 300.8 | 300.8 | 316.6 | 300.8 |
| 317.3 | 317.3 | 318.4 | 317.3 |
| 318.4 | 318.4 | 344.0 | 318.5 |
| 345.4 | 345.8 | 345.4 | 349.4 |
| 349.9 | 349.9 | 349.9 | 352.5 |
| 352.5 | 352.5 | 358.2 | 357.5 |
| 370.2 | 371.2 | 370.2 | 371.9 |
| 376.7 | 380.0 | 376.7 | 377.4 |
| 388.5 | 388.5 | 389.2 | 388.5 |
| 403.5 | 403.7 | 403.5 | 406.4 |
| 406.4 | 406.4 | 408.1 | 413.5 |
| 420.8 | 421.0 | 420.8 | 420.8 |
| 427.5 | 427.5 | 453.5 | 427.5 |
| 657.4 | 657.4 | 657.4 | 657.9 |
| 666.8 | 666.8 | 777.1 | 666.8 |
| 777.1 | 780.6 | 794.8 | 794.8 |
| 794.8 | 794.8 | 856.6 | 812.5 |
| 856.6 | 857.4 | 872.1 | 892.2 |
| 892.2 | 892.2 | 892.6 | 934.1 |
| 939.1 | 953.5 | 939.1 | 939.3 |
| 953.7 | 953.7 | 954.4 | 953.7 |
| 972.7 | 1000.3 | 972.7 | 974.3 |
| 1026.4 | 1026.4 | 1026.4 | 1026.4 |
| 1031.7 | 1034.3 | 1031.7 | 1031.7 |
| 1037.6 | 1037.6 | 1037.6 | 1037.6 |

The Lyddane–Sachs–Teller relation checks the bookkeeping: the product of the squared frequencies with the field, over that without it, has to equal ε(0)/ε∞ along q. Along x the product is 1.187, and 3.511/2.959 = 1.187. Along y the product is 3.739, and 14.281/3.820 = 3.739. Along z the product is 1.608, and 5.500/3.422 = 1.608.

Over all directions the highest polar vibration reaches 1038 cm⁻¹, against 1038 without the field.

## Error bars

The response was calculated again on the same structure in HSE06, from a mesh of 2×2×1, to see how much rests on the functional. That run printed:

```
  ε∞ (high-frequency dielectric tensor):
        2.880300     0.000000    -0.123604
        0.000000     3.529050    -0.000000
       -0.123604    -0.000000     3.249056
  Born effective charges Z* (e; rows j = field, columns β = displacement):
    site 0:
        -0.92049    0.83451   -0.22577
         1.82803   -5.88124    1.20541
        -0.34221    0.86535   -1.21044
    site 1:
        -0.93792   -0.85297   -0.13297
        -1.85077   -5.95840   -1.18585
        -0.27201   -0.83108   -1.17445
    site 2:
        -2.06045   -0.04347    0.11615
        -0.04844   -0.80374   -0.04493
         0.25353    0.04014   -0.56907
    site 3:
        -2.06045   -0.04347    0.11615
        -0.04844   -0.80374   -0.04493
         0.25353    0.04014   -0.56907
    site 4:
        -0.58896   -0.03044    0.65110
         0.00478   -0.96334    0.11369
         0.50552    0.22678   -4.15914
    site 5:
        -0.58896   -0.03044    0.65110
         0.00478   -0.96334    0.11369
         0.50552    0.22678   -4.15914
    site 6:
        -0.92049    0.83451   -0.22577
         1.82803   -5.88124    1.20541
        -0.34221    0.86535   -1.21044
    site 7:
        -0.93792   -0.85297   -0.13297
        -1.85077   -5.95840   -1.18585
        -0.27201   -0.83108   -1.17445
    site 8:
        -0.69275    0.00633    0.85990
        -0.02145   -1.19442    0.05576
         0.77621    0.16731   -4.44522
    site 9:
        -0.69275    0.00633    0.85990
        -0.02145   -1.19442    0.05576
         0.77621    0.16731   -4.44522
    site 10:
        -2.89410   -0.05461    0.03090
        -0.11093   -0.70607   -0.01638
         0.28452    0.07587   -0.87622
    site 11:
        -2.89410   -0.05461    0.03090
        -0.11093   -0.70607   -0.01638
         0.28452    0.07587   -0.87622
    site 12:
        -0.93792    0.85297   -0.13297
         1.85077   -5.95840    1.18585
        -0.27201    0.83108   -1.17445
    site 13:
        -0.92049   -0.83451   -0.22577
        -1.82803   -5.88124   -1.20541
        -0.34221   -0.86535   -1.21044
    site 14:
        -2.06045    0.04347    0.11615
         0.04844   -0.80374    0.04493
         0.25353   -0.04014   -0.56907
    site 15:
        -2.06045    0.04347    0.11615
         0.04844   -0.80374    0.04493
         0.25353   -0.04014   -0.56907
    site 16:
        -0.58896    0.03044    0.65110
        -0.00478   -0.96334   -0.11369
         0.50552   -0.22678   -4.15914
    site 17:
        -0.58896    0.03044    0.65110
        -0.00478   -0.96334   -0.11369
         0.50552   -0.22678   -4.15914
    site 18:
        -0.93792    0.85297   -0.13297
         1.85077   -5.95840    1.18585
        -0.27201    0.83108   -1.17445
    site 19:
        -0.92049   -0.83451   -0.22577
        -1.82803   -5.88124   -1.20541
        -0.34221   -0.86535   -1.21044
    site 20:
        -0.69275   -0.00633    0.85990
         0.02145   -1.19442   -0.05576
         0.77621   -0.16731   -4.44522
    site 21:
        -0.69275   -0.00633    0.85990
         0.02145   -1.19442   -0.05576
         0.77621   -0.16731   -4.44522
    site 22:
        -2.89410    0.05461    0.03090
         0.11093   -0.70607    0.01638
         0.28452   -0.07587   -0.87622
    site 23:
        -2.89410    0.05461    0.03090
         0.11093   -0.70607    0.01638
         0.28452   -0.07587   -0.87622
    site 24:
         3.76511    0.09772   -0.61531
        -0.02311    6.96220    0.62299
        -0.41143   -0.56939    6.19608
    site 25:
         3.76511    0.09772   -0.61531
        -0.02311    6.96220    0.62299
        -0.41143   -0.56939    6.19608
    site 26:
         4.31551    0.07999   -0.70962
        -0.01928    8.50506    0.75815
        -0.82835   -0.45872    6.21703
    site 27:
         4.31551    0.07999   -0.70962
        -0.01928    8.50506    0.75815
        -0.82835   -0.45872    6.21703
    site 28:
         3.76511   -0.09772   -0.61531
         0.02311    6.96220   -0.62299
        -0.41143    0.56939    6.19608
    site 29:
         3.76511   -0.09772   -0.61531
         0.02311    6.96220   -0.62299
        -0.41143    0.56939    6.19608
    site 30:
         4.31551   -0.07999   -0.70962
         0.01928    8.50506   -0.75815
        -0.82835    0.45872    6.21703
    site 31:
         4.31551   -0.07999   -0.70962
         0.01928    8.50506   -0.75815
        -0.82835    0.45872    6.21703
    site 32:
         0.02044    0.00297   -0.00275
         0.00263   -0.01964   -0.00090
        -0.00087   -0.00052    0.01581
    site 33:
         0.02044    0.00297   -0.00275
         0.00263   -0.01964   -0.00090
        -0.00087   -0.00052    0.01581
    site 34:
        -0.00638    0.01090    0.02838
        -0.00033    0.05959    0.00323
         0.03509    0.00265    0.00561
    site 35:
        -0.00638    0.01090    0.02838
        -0.00033    0.05959    0.00323
         0.03509    0.00265    0.00561
    site 36:
         0.02044   -0.00297   -0.00275
        -0.00263   -0.01964    0.00090
        -0.00087    0.00052    0.01581
    site 37:
         0.02044   -0.00297   -0.00275
        -0.00263   -0.01964    0.00090
        -0.00087    0.00052    0.01581
    site 38:
        -0.00638   -0.01090    0.02838
         0.00033    0.05959   -0.00323
         0.03509   -0.00265    0.00561
    site 39:
        -0.00638   -0.01090    0.02838
         0.00033    0.05959   -0.00323
         0.03509   -0.00265    0.00561
  Z* charge neutrality: 2.967e-5 e pre-enforcement
```

Its mean ε∞ is 3.2195, and its Born charges differ from the first run's by at most 0.232 e. Our DFT code warns that this run's mesh is coarse for a field.

The mean of ε∞ is 3.40 ± 0.02. Worked out again, it changes by 0.018 with ε∞ raised by the program's estimate of its error. With the field's response in HSE06 instead it is 3.22, which the error bar leaves out.

The mean static permittivity is 7.76 ± 0.10. Worked out again, it changes by 0.034 with every frequency raised by 0.29%, as the tests moved the first frozen mode, with its noise added in quadrature; by 0.090 with the Born charges raised by the program's estimate of their error; by 0.018 with ε∞ raised by the program's estimate of its error. In quadrature those give 0.098. With the field's response in HSE06 instead it is 7.53, which the error bar leaves out.

The error bars are numerical, and rounded up. They leave out the functional's own error, which is usually the larger, and all effects of temperature.

```
Our DFT code, r²SCAN, ε∞ and the Born charges: 40 atoms (P2_1/c at rest), 4×3×2 k-points, 500 eV, 80 s on one NVIDIA GB200 GPU
Our DFT code, HSE06, ε∞ and the Born charges: 40 atoms (P2_1/c at rest), 2×2×1 k-points, 500 eV, 32.7 min on 16 CPU threads
```

## Limits

The static value is harmonic, at 0 K and fixed cell shape, and leaves out any conduction by ions or electrons. The gap in r²SCAN is 1.50 eV. Such functionals usually make gaps too narrow, which makes ε∞ too high.
